# Polymorphs under pressure: KRbAgSn3F9, polymorph F1

DFT here is VASP in r²SCAN+rVV10.

The nominal charges in KRbAgSn3F9 are K +1, Rb +1, Ag +1, Sn +2 and F -1.

## The polymorphs of KRbAgSn3F9 under pressure

Pressure favours the denser polymorph, since its free energy rises at a rate equal to its volume. All are counted from F1, which has the lowest free energy at 300 K among those calculated in DFT, though it need not have the lowest static energy. To first order, one that lies ΔF above it and differs in volume by ΔV overtakes it at P = −ΔF/ΔV, where one GPa times one Å³ is 6.2415 meV. The static energy ΔE gives a second estimate, without vibrations or the orderings' entropy.

No new runs are needed for this. A static energy is that of the polymorph's lowest state, as it was relaxed for the ranking in r²SCAN+rVV10, with no spin–orbit coupling, and a volume is the mean over its states by their shares at 300 K. The free energies are those of the polymorphs' ranking, which adds the learned potential's harmonic vibrations and the orderings' entropy to DFT's energies. A relaxation settles a volume only roughly, so a ΔV within a chosen 0.5%, here 0.091 Å³/atom, is taken to leave the crossing unresolved.

| polymorph | volume (Å³/atom) | ΔV (Å³/atom) | ΔF at 300 K (meV/atom) | static ΔE (meV/atom) | crossing at 300 K (GPa) | static crossing (GPa) |
| --- | --- | --- | --- | --- | --- | --- |
| F1 | 18.283 | 0.000 | 0.00 | 0.00 | — | — |
| F2 | 18.353 | +0.070 | +2.40 | +3.42 | unresolved | unresolved |
| S544 | 18.201 | -0.082 | +5.70 | +10.30 | unresolved | unresolved |
| S274 | 18.336 | +0.053 | +6.22 | +10.10 | unresolved | unresolved |
| F3 | 17.622 | -0.661 | +6.37 | +8.44 | 1.54 | 2.05 |
| S742 | 18.241 | -0.042 | +6.74 | +11.90 | unresolved | unresolved |
| S574 | 18.160 | -0.123 | +8.61 | +12.60 | above 6.5 | above 6.5 |
| S746 | 18.111 | -0.172 | +8.96 | +14.31 | above 6.5 | above 6.5 |
| S751 | 18.159 | -0.124 | +8.99 | +13.74 | above 6.5 | above 6.5 |
| S1584 | 17.335 | -0.948 | +12.92 | +13.69 | 2.18 | 2.31 |
| S1602 | 18.588 | +0.305 | +21.32 | +23.76 | none | none |
| S1754 | 18.522 | +0.239 | +28.83 | +35.17 | none | none |

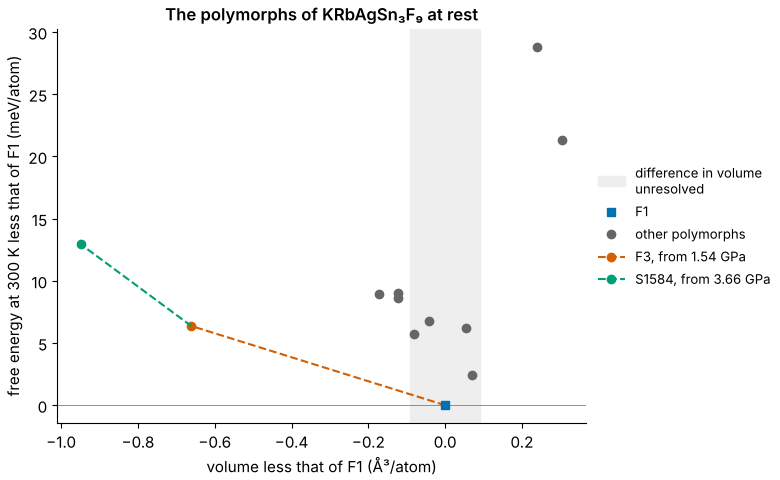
Each polymorph's free energy at 300 K against its static volume, both counted from those of F1. Pressure favours the points to the left. A dashed line leads to each polymorph that takes over, and its steepness is proportional to the pressure at which it does.

First order neglects that two polymorphs may compress differently, so it holds only at a pressure that is small beside the bulk modulus. That of F1's main ordering, as Reuss's bound from its elastic tensor, is 32.4 GPa, and the order is followed to a fifth of it, 6.5 GPa. At 300 K, F3 takes over from F1 at 6.37/(0.661 × 6.2415) = 1.54 GPa. Moving their difference in volume by 0.091 either way makes that 1.36 to 1.79 GPa, and each meV per atom of error in their free energies moves it by 0.24 GPa. At 300 K, S1584 takes over from F3 at 6.55/(0.287 × 6.2415) = 3.66 GPa. Moving their difference in volume by 0.091 either way makes that 2.78 to 5.35 GPa, and each meV per atom of error in their free energies moves it by 0.56 GPa.

warning: A takeover at over about a twelfth of the bulk modulus can be far off in first order, or not happen at all. The less dense polymorph is often the softer, so the difference in volume shrinks under pressure, which no range here covers.

### How far to trust it

The thermal terms are the learned potential's and harmonic, which is poor for a polymorph with soft modes, and nothing here measures their error. The volumes are static ones at rest, so thermal expansion is left out. Only polymorphs that were calculated in DFT are compared, so a denser one that is high at rest would be missed, and so would decomposition into other compounds.
